# Charges and bonding: Hg3Bi5Cl28, polymorph S370

The nominal charges in Hg3Bi5Cl28 are Hg +1, Bi +5 and Cl -1.

It is one ordered structure, in space group P1.

Bader's analysis divides space at the surfaces across which the electron density has no gradient, so that each nucleus has a basin. The basins were found in the density of all electrons, rebuilt from the projector-augmented waves, with the weights of Yu and Trinkle in critic2. The smooth valence density was then added up in them, since a grid can't resolve the cusps at the nuclei.

The cell has 36 atoms, and these vectors in Å, which fix the axes x, y and z and all fractional coordinates: a₁ = (10.4291, 0.0423, 0.0763); a₂ = (1.9313, 10.2315, 0.0188); a₃ = (4.2125, 1.9551, 9.4625). The density is that of r²SCAN+rVV10 in VASP at 600 eV, on a 2×2×2 mesh of k-points, and is tabulated on a grid of 150×150×160 points. No Hubbard U is added. The spins are in the lowest collinear order that was found for a cell of 36 atoms, with all parallel.

```
       N       E                     dE             d eps       ncg     rms          rms(c)
DAV:   1     0.553871144942E+04    0.55387E+04   -0.16794E+05  7232   0.214E+03
DAV:   2     0.796325841610E+03   -0.47424E+04   -0.45637E+04  6552   0.686E+02
DAV:   3    -0.494031528204E+03   -0.12904E+04   -0.12133E+04  9984   0.374E+02
DAV:   4    -0.716548537839E+03   -0.22252E+03   -0.21505E+03 11488   0.174E+02
DAV:   5    -0.731339282182E+03   -0.14791E+02   -0.14379E+02 11840   0.589E+01
DAV:   6    -0.731894503170E+03   -0.55522E+00   -0.54985E+00 11312   0.101E+01    0.485E+01
DAV:   7    -0.629791372572E+03    0.10210E+03   -0.22032E+01  9728   0.395E+01    0.373E+01
DAV:   8    -0.627020426421E+03    0.27709E+01   -0.16506E+01 11424   0.172E+01    0.200E+01
DAV:   9    -0.628386226983E+03   -0.13658E+01   -0.57349E+00 10360   0.678E+00    0.107E+01
DAV:  10    -0.627441431519E+03    0.94480E+00   -0.16297E+00 10712   0.756E+00    0.306E+00
DAV:  11    -0.627334873766E+03    0.10656E+00   -0.10532E+00 10992   0.298E+00    0.101E+00
DAV:  12    -0.627339655191E+03   -0.47814E-02   -0.66137E-02  9728   0.106E+00    0.780E-01
DAV:  13    -0.627341168557E+03   -0.15134E-02   -0.10124E-02 10672   0.353E-01    0.545E-01
DAV:  14    -0.627342479634E+03   -0.13111E-02   -0.64148E-03 10056   0.483E-01    0.138E-01
DAV:  15    -0.627342608696E+03   -0.12906E-03   -0.13624E-03  9224   0.117E-01    0.114E-01
DAV:  16    -0.627342621083E+03   -0.12387E-04   -0.17962E-04  9096   0.497E-02    0.952E-02
DAV:  17    -0.627342642988E+03   -0.21905E-04   -0.62699E-05  7064   0.429E-02    0.570E-02
DAV:  18    -0.627342665868E+03   -0.22880E-04   -0.15054E-04  8152   0.440E-02    0.196E-02
DAV:  19    -0.627342674683E+03   -0.88148E-05   -0.26535E-05  4776   0.239E-02
   1 F= -.62734267E+03 E0= -.62734267E+03  d E =-.117916-105  mag=    -1.0000
```

This is critic2's table, with the atoms in order of atomic number. Volumes are in bohr³, each of 0.14818 Å³. The last column has the valence electrons in each basin, and the columns cp, ncp and mult, which label the sites, aren't used. Nor are Pop and Lap, the sums of the whole density and its Laplacian, which the cusps spoil.

```
* Integrated atomic properties
# Integrable properties 1 to 4
# Id   cp   ncp   Name  Z   mult     Volume            Pop             Lap          electrons
  1    1    1      Cl   17  --   2.05873717E+02  1.71454942E+01  1.11326820E+00  7.56344736E+00
  2    2    2      Cl   17  --   2.08815118E+02  1.69953218E+01 -9.43266180E+00  7.43857506E+00
  3    3    3      Cl   17  --   1.88424938E+02  1.82725701E+01  2.86536333E+00  7.61550802E+00
  4    4    4      Cl   17  --   2.09372606E+02  1.75442795E+01 -1.25517170E-01  7.56014732E+00
  5    5    5      Cl   17  --   1.99426922E+02  1.79545974E+01  1.79229954E+00  7.56639945E+00
  6    6    6      Cl   17  --   1.87801602E+02  1.66681542E+01 -2.06787358E+00  7.04031091E+00
  7    7    7      Cl   17  --   2.06042856E+02  1.73239908E+01  9.93520969E-01  7.01366477E+00
  8    8    8      Cl   17  --   2.13007158E+02  1.74499027E+01  4.07281350E-01  7.52430708E+00
  9    9    9      Cl   17  --   2.01008741E+02  1.73987301E+01  2.22594337E-01  7.40337500E+00
  10   10   10     Cl   17  --   1.75988267E+02  1.69902164E+01 -3.35181411E+00  7.44547428E+00
  11   11   11     Cl   17  --   1.93206262E+02  1.70673032E+01  1.64401018E+00  7.49403515E+00
  12   12   12     Cl   17  --   2.08319459E+02  1.69128469E+01 -2.74696985E+00  7.42319814E+00
  13   13   13     Cl   17  --   1.98660193E+02  1.66655159E+01  3.28463583E-01  6.98835572E+00
  14   14   14     Cl   17  --   1.82357499E+02  1.68025791E+01  2.07683386E+00  7.05756911E+00
  15   15   15     Cl   17  --   2.14679801E+02  1.71636037E+01  3.46872936E+00  7.46688390E+00
  16   16   16     Cl   17  --   2.10334972E+02  1.79750240E+01  1.57614296E+00  7.52813420E+00
  17   17   17     Cl   17  --   1.75373787E+02  1.73529414E+01 -1.12690807E+00  7.37482689E+00
  18   18   18     Cl   17  --   2.02576698E+02  2.06471223E+01  2.69973983E+00  7.55269944E+00
  19   19   19     Cl   17  --   2.05030161E+02  1.73444290E+01 -3.37481851E-01  7.57087660E+00
  20   20   20     Cl   17  --   1.88746030E+02  1.68120238E+01 -5.83420179E-01  7.00614698E+00
  21   21   21     Cl   17  --   1.88826475E+02  1.67127047E+01  1.64386380E-01  7.05511680E+00
  22   22   22     Cl   17  --   2.08957068E+02  1.74380960E+01  3.49973837E+00  7.59856975E+00
  23   23   23     Cl   17  --   2.20036111E+02  1.71521728E+01  3.11661681E-01  7.55425533E+00
  24   24   24     Cl   17  --   1.94843010E+02  2.11867987E+01 -3.21355467E+00  7.61356617E+00
  25   25   25     Cl   17  --   2.18372540E+02  1.72443646E+01 -3.04943853E-03  7.58158356E+00
  26   26   26     Cl   17  --   2.13781309E+02  1.73145649E+01  1.21727289E+00  7.59372703E+00
  27   27   27     Cl   17  --   1.82980282E+02  1.72725773E+01  2.11682439E+00  7.28559663E+00
  28   28   28     Cl   17  --   2.26798686E+02  1.75766870E+01 -3.98508863E-01  7.48208713E+00
  29   29   29     Hg   80  --   1.48627925E+02  7.53412893E+01  4.44944120E+00  1.90991558E+01
  30   30   30     Hg   80  --   1.41245943E+02  7.60442786E+01 -5.03916492E+00  1.90632635E+01
  31   31   31     Hg   80  --   1.53577624E+02  7.25270550E+01 -5.23355473E-01  1.91033786E+01
  32   32   32     Bi   83  --   1.41389810E+02  7.45593622E+01  7.14675423E+00  1.52650179E+01
  33   33   33     Bi   83  --   1.41070715E+02  7.63292648E+01 -1.11969201E+00  1.52612728E+01
  34   34   34     Bi   83  --   1.37508655E+02  7.44129844E+01 -1.96076951E+00  1.52514271E+01
  35   35   35     Bi   83  --   1.39882991E+02  7.66935036E+01 -5.77907290E+00  1.52677526E+01
  36   36   36     Bi   83  --   1.52870950E+02  7.77283578E+01 -2.84512220E-01  1.52902927E+01
------------------------------------------------------------------------------------------------
  Sum                            6.78581688E+03  1.09402071E+03 -1.89452898E-11  3.40999999E+02
```

critic2 took 13.8 s, reading the grids included, with 16 threads (AMD EPYC).

The basins hold 341.000 of the cell's 341 valence electrons, and fill 1005.55 of its 1005.55 Å³. An atom's charge is the valence count that the calculation gives it, less the electrons N in its basin. Its radius is that of a sphere of the basin's volume.

The moments are sums of VASP's spin density in soft-edged spheres round the atoms, as large as can be without overlapping (radii Cl 0.91 Å). They miss the spin between the spheres, so they can lie below VASP's projected moments.

| Site | Atoms | Fractional position | Valence | N | Charge (e) | Volume (Å³) | Radius (Å) | Moment in a sphere (μB) |
| --- | --- | --- | --- | --- | --- | --- | --- | --- |
| Hg1 | 1 | 0.680 0.691 0.997 | 20 | 19.099 | +0.901 | 22.02 | 1.74 | 0.00 |
| Hg2 | 1 | 0.535 0.029 0.817 | 20 | 19.063 | +0.937 | 20.93 | 1.71 | 0.00 |
| Hg3 | 1 | 0.457 0.844 0.317 | 20 | 19.103 | +0.897 | 22.76 | 1.76 | 0.00 |
| Bi1 | 1 | 0.943 0.456 0.727 | 17 | 15.265 | +1.735 | 20.95 | 1.71 | 0.00 |
| Bi2 | 1 | 0.768 0.808 0.521 | 17 | 15.261 | +1.739 | 20.90 | 1.71 | 0.00 |
| Bi3 | 1 | 0.270 0.283 0.036 | 17 | 15.251 | +1.749 | 20.38 | 1.69 | 0.00 |
| Bi4 | 1 | 0.202 0.207 0.465 | 17 | 15.268 | +1.732 | 20.73 | 1.70 | 0.00 |
| Bi5 | 1 | 0.046 0.639 0.154 | 17 | 15.290 | +1.710 | 22.65 | 1.76 | 0.00 |
| Cl1 | 1 | 0.012 0.836 0.316 | 7 | 7.563 | -0.563 | 30.51 | 1.94 | 0.00 |
| Cl2 | 1 | 0.683 0.469 0.982 | 7 | 7.439 | -0.439 | 30.94 | 1.95 | 0.00 |
| Cl3 | 1 | 0.760 0.685 0.270 | 7 | 7.615 | -0.615 | 27.92 | 1.88 | 0.00 |
| Cl4 | 1 | 0.770 0.513 0.600 | 7 | 7.560 | -0.560 | 31.03 | 1.95 | 0.00 |
| Cl5 | 1 | 0.915 0.732 0.692 | 7 | 7.566 | -0.566 | 29.55 | 1.92 | 0.00 |
| Cl6 | 1 | 0.955 0.178 0.022 | 7 | 7.040 | -0.040 | 27.83 | 1.88 | 0.00 |
| Cl7 | 1 | 0.780 0.111 0.183 | 7 | 7.014 | -0.014 | 30.53 | 1.94 | 0.00 |
| Cl8 | 1 | 0.771 0.041 0.556 | 7 | 7.524 | -0.524 | 31.56 | 1.96 | 0.00 |
| Cl9 | 1 | 0.397 0.706 0.213 | 7 | 7.403 | -0.403 | 29.79 | 1.92 | 0.00 |
| Cl10 | 1 | 0.542 0.964 0.422 | 7 | 7.446 | -0.446 | 26.08 | 1.84 | -0.01 |
| Cl11 | 1 | 0.530 0.802 0.789 | 7 | 7.494 | -0.494 | 28.63 | 1.90 | 0.00 |
| Cl12 | 1 | 0.691 0.917 0.991 | 7 | 7.423 | -0.423 | 30.87 | 1.95 | 0.00 |
| Cl13 | 1 | 0.627 0.436 0.371 | 7 | 6.988 | +0.012 | 29.44 | 1.92 | 0.00 |
| Cl14 | 1 | 0.507 0.282 0.477 | 7 | 7.058 | -0.058 | 27.02 | 1.86 | 0.00 |
| Cl15 | 1 | 0.532 0.263 0.826 | 7 | 7.467 | -0.467 | 31.81 | 1.97 | 0.00 |
| Cl16 | 1 | 0.174 0.973 0.467 | 7 | 7.528 | -0.528 | 31.17 | 1.95 | 0.00 |
| Cl17 | 1 | 0.202 0.307 0.785 | 7 | 7.375 | -0.375 | 25.99 | 1.84 | -0.27 |
| Cl18 | 1 | 0.287 0.026 0.056 | 7 | 7.553 | -0.553 | 30.02 | 1.93 | 0.00 |
| Cl19 | 1 | 0.420 0.218 0.197 | 7 | 7.571 | -0.571 | 30.38 | 1.94 | 0.00 |
| Cl20 | 1 | 0.265 0.703 0.719 | 7 | 7.006 | -0.006 | 27.97 | 1.88 | 0.00 |
| Cl21 | 1 | 0.423 0.605 0.579 | 7 | 7.055 | -0.055 | 27.98 | 1.88 | 0.00 |
| Cl22 | 1 | 0.320 0.537 0.033 | 7 | 7.599 | -0.599 | 30.96 | 1.95 | 0.00 |
| Cl23 | 1 | 0.949 0.209 0.682 | 7 | 7.554 | -0.554 | 32.61 | 1.98 | 0.00 |
| Cl24 | 1 | 0.000 0.500 0.006 | 7 | 7.614 | -0.614 | 28.87 | 1.90 | -0.02 |
| Cl25 | 1 | 0.050 0.292 0.303 | 7 | 7.582 | -0.582 | 32.36 | 1.98 | 0.00 |
| Cl26 | 1 | 0.144 0.499 0.478 | 7 | 7.594 | -0.594 | 31.68 | 1.96 | 0.00 |
| Cl27 | 1 | 0.299 0.084 0.694 | 7 | 7.286 | -0.286 | 27.11 | 1.86 | -0.33 |
| Cl28 | 1 | 0.071 0.834 0.958 | 7 | 7.482 | -0.482 | 33.61 | 2.00 | 0.00 |

For an error bar the charges were found again in r²SCAN with lighter settings: 500 eV, a 1×1×1 mesh, a grid of 128×128×128 points and no rVV10.

```
* Integrated atomic properties
# Integrable properties 1 to 4
# Id   cp   ncp   Name  Z   mult     Volume            Pop             Lap          electrons
  1    1    1      Cl   17  --   2.05812046E+02  1.71646500E+01 -1.31584857E+00  7.56401118E+00
  2    2    2      Cl   17  --   2.08865176E+02  1.71744692E+01  1.38040103E-01  7.44064757E+00
  3    3    3      Cl   17  --   1.88275772E+02  1.69709310E+01  2.89259791E+00  7.61217886E+00
  4    4    4      Cl   17  --   2.09414262E+02  1.69673131E+01  6.86560971E-01  7.56054319E+00
  5    5    5      Cl   17  --   1.99402834E+02  1.71218583E+01 -4.87096397E+00  7.56620704E+00
  6    6    6      Cl   17  --   1.87826548E+02  1.74355704E+01 -3.04892575E-02  7.04265862E+00
  7    7    7      Cl   17  --   2.06105464E+02  1.67230265E+01 -1.17673958E+00  7.01471529E+00
  8    8    8      Cl   17  --   2.13108429E+02  1.72672266E+01  1.62961470E-03  7.52482961E+00
  9    9    9      Cl   17  --   2.01131491E+02  1.70805545E+01  1.83216342E+00  7.40451118E+00
  10   10   10     Cl   17  --   1.76107538E+02  1.68966009E+01 -4.60131841E-01  7.44665599E+00
  11   11   11     Cl   17  --   1.93181231E+02  1.78012753E+01 -6.47298748E-02  7.49506375E+00
  12   12   12     Cl   17  --   2.08324682E+02  1.68122530E+01 -8.10075966E-03  7.42663342E+00
  13   13   13     Cl   17  --   1.98702491E+02  1.65668052E+01 -7.80894829E-02  6.98932880E+00
  14   14   14     Cl   17  --   1.82418024E+02  1.97734774E+01  3.52137684E+00  7.05823285E+00
  15   15   15     Cl   17  --   2.14666583E+02  1.75217549E+01 -4.38857012E+00  7.46733831E+00
  16   16   16     Cl   17  --   2.10632555E+02  1.69519773E+01 -1.30584587E-01  7.52987795E+00
  17   17   17     Cl   17  --   1.75268487E+02  1.68588262E+01  2.22466300E+00  7.37490430E+00
  18   18   18     Cl   17  --   2.02520874E+02  1.72749210E+01  1.26121894E+00  7.55070812E+00
  19   19   19     Cl   17  --   2.04873360E+02  1.93594808E+01  1.90735383E-01  7.57128330E+00
  20   20   20     Cl   17  --   1.88573980E+02  2.04560600E+01  2.93540545E+00  7.00633310E+00
  21   21   21     Cl   17  --   1.88875635E+02  1.67362074E+01 -3.85452364E-01  7.05655249E+00
  22   22   22     Cl   17  --   2.09262549E+02  1.86355448E+01  1.89707264E+00  7.60054065E+00
  23   23   23     Cl   17  --   2.20196326E+02  1.70651602E+01  1.10861871E+00  7.55402870E+00
  24   24   24     Cl   17  --   1.94883300E+02  2.01737274E+01  1.48461136E+00  7.61336360E+00
  25   25   25     Cl   17  --   2.18174915E+02  1.69883206E+01 -2.92532094E-01  7.58174789E+00
  26   26   26     Cl   17  --   2.13832938E+02  1.73470600E+01  1.67690684E-01  7.59338012E+00
  27   27   27     Cl   17  --   1.82835141E+02  1.73353839E+01 -2.74181520E+00  7.28374374E+00
  28   28   28     Cl   17  --   2.26827288E+02  1.70383443E+01  4.84080904E-01  7.48169317E+00
  29   29   29     Hg   80  --   1.48595024E+02  7.27367210E+01 -2.10557370E+00  1.90986030E+01
  30   30   30     Hg   80  --   1.41285126E+02  7.21640269E+01  2.29416387E+00  1.90629205E+01
  31   31   31     Hg   80  --   1.53421764E+02  7.39770862E+01 -8.22900115E-01  1.91005241E+01
  32   32   32     Bi   83  --   1.41244144E+02  7.70645476E+01 -3.50878396E+00  1.52635792E+01
  33   33   33     Bi   83  --   1.41066178E+02  7.47786181E+01 -5.23925593E-01  1.52602863E+01
  34   34   34     Bi   83  --   1.37489649E+02  7.41147498E+01 -1.06617271E+00  1.52492498E+01
  35   35   35     Bi   83  --   1.39791077E+02  7.43147758E+01  2.81322739E-01  1.52656488E+01
  36   36   36     Bi   83  --   1.52824001E+02  7.55777917E+01  5.69451242E-01  1.52874861E+01
------------------------------------------------------------------------------------------------
  Sum                            6.78581688E+03  1.08622710E+03  2.21256347E-12  3.41000010E+02
```

critic2 took 7.6 s, reading the grids included, with 16 threads (AMD EPYC).

Then they were found with those settings in the hybrid HSE06.

```
       N       E                     dE             d eps       ncg     rms          rms(c)
DAV:   1    -0.121685978946E+03   -0.12169E+03   -0.41994E+00   848   0.806E+00    0.326E+00
DAV:   2    -0.121749906067E+03   -0.63927E-01   -0.47450E-01  1216   0.289E+00    0.354E+00
DAV:   3    -0.121749633891E+03    0.27218E-03   -0.23447E-02  1152   0.616E-01    0.281E+00
DAV:   4    -0.121748272831E+03    0.13611E-02   -0.49270E-03   944   0.269E-01    0.218E+00
DAV:   5    -0.121747807222E+03    0.46561E-03   -0.99738E-04   496   0.163E-01    0.164E+00
DAV:   6    -0.121747613096E+03    0.19413E-03   -0.71443E-04   416   0.172E-01    0.124E+00
DAV:   7    -0.121747549888E+03    0.63208E-04   -0.66077E-04   384   0.162E-01    0.933E-01
DAV:   8    -0.121747548823E+03    0.10649E-05   -0.53977E-04   384   0.162E-01    0.703E-01
DAV:   9    -0.121747572078E+03   -0.23255E-04   -0.45844E-04   384   0.137E-01    0.530E-01
DAV:  10    -0.121747601355E+03   -0.29278E-04   -0.35397E-04   384   0.129E-01    0.399E-01
DAV:  11    -0.121747627819E+03   -0.26464E-04   -0.26916E-04   384   0.108E-01    0.300E-01
DAV:  12    -0.121747648971E+03   -0.21152E-04   -0.19462E-04   384   0.964E-02    0.225E-01
DAV:  13    -0.121747664474E+03   -0.15503E-04   -0.13920E-04   384   0.782E-02    0.169E-01
DAV:  14    -0.121747675240E+03   -0.10766E-04   -0.96604E-05   384   0.691E-02
   1 F= -.12174768E+03 E0= -.12174768E+03  d E =-.467230E-27  mag=    -1.0000
```

```
* Integrated atomic properties
# Integrable properties 1 to 4
# Id   cp   ncp   Name  Z   mult     Volume            Pop             Lap          electrons
  1    1    1      Cl   17  --   2.06168011E+02  1.71760178E+01 -1.26988436E+00  7.57530190E+00
  2    2    2      Cl   17  --   2.09313660E+02  1.71864017E+01  9.86790225E-02  7.45222405E+00
  3    3    3      Cl   17  --   1.89066835E+02  1.69934141E+01  3.30706357E+00  7.63410079E+00
  4    4    4      Cl   17  --   2.09678823E+02  1.69765862E+01  8.67578933E-01  7.56912565E+00
  5    5    5      Cl   17  --   1.99856484E+02  1.71337475E+01 -5.11678713E+00  7.57752826E+00
  6    6    6      Cl   17  --   1.87537588E+02  1.74315210E+01  1.09383421E-01  7.04014260E+00
  7    7    7      Cl   17  --   2.05827684E+02  1.67160137E+01 -1.12652812E+00  7.00962810E+00
  8    8    8      Cl   17  --   2.13446616E+02  1.72782692E+01 -1.09702811E-01  7.53539305E+00
  9    9    9      Cl   17  --   2.01616991E+02  1.70932836E+01  1.67851110E+00  7.41683083E+00
  10   10   10     Cl   17  --   1.76706164E+02  1.69150271E+01 -6.80506960E-01  7.46471210E+00
  11   11   11     Cl   17  --   1.93707131E+02  1.78146843E+01 -1.90359026E-01  7.50819328E+00
  12   12   12     Cl   17  --   2.08969700E+02  1.68256945E+01 -9.45675073E-02  7.43984675E+00
  13   13   13     Cl   17  --   1.98608104E+02  1.65629824E+01 -1.18325880E-01  6.98678859E+00
  14   14   14     Cl   17  --   1.82217617E+02  1.97703725E+01  3.64860772E+00  7.05620014E+00
  15   15   15     Cl   17  --   2.15028556E+02  1.75328493E+01 -4.35524876E+00  7.47788336E+00
  16   16   16     Cl   17  --   2.10915059E+02  1.69610830E+01 -3.29255430E-01  7.53885303E+00
  17   17   17     Cl   17  --   1.75639221E+02  1.68708958E+01  2.35728606E+00  7.38742413E+00
  18   18   18     Cl   17  --   2.02973480E+02  1.72873334E+01  1.10014620E+00  7.56296985E+00
  19   19   19     Cl   17  --   2.05239317E+02  1.93698179E+01 -1.67843502E-01  7.58132547E+00
  20   20   20     Cl   17  --   1.88159868E+02  2.04453355E+01  3.27921526E+00  6.99712218E+00
  21   21   21     Cl   17  --   1.88805034E+02  1.67327104E+01 -4.17648567E-01  7.05453807E+00
  22   22   22     Cl   17  --   2.09679500E+02  1.86489810E+01  1.46351000E+00  7.61387228E+00
  23   23   23     Cl   17  --   2.20503481E+02  1.70754053E+01  1.40996474E+00  7.56361992E+00
  24   24   24     Cl   17  --   1.95410916E+02  2.01892717E+01  6.71275153E-01  7.62907715E+00
  25   25   25     Cl   17  --   2.18646061E+02  1.69989004E+01 -1.51916987E-01  7.59226302E+00
  26   26   26     Cl   17  --   2.14238775E+02  1.73570533E+01  2.48138451E-01  7.60294440E+00
  27   27   27     Cl   17  --   1.82900374E+02  1.73363973E+01 -2.81434365E+00  7.28489596E+00
  28   28   28     Cl   17  --   2.27468060E+02  1.70532442E+01  4.81434732E-01  7.49741648E+00
  29   29   29     Hg   80  --   1.47340673E+02  7.27095926E+01 -2.80190150E+00  1.90707268E+01
  30   30   30     Hg   80  --   1.40040853E+02  7.21343333E+01  2.56874478E+00  1.90324859E+01
  31   31   31     Hg   80  --   1.52142899E+02  7.39506736E+01 -8.36237969E-01  1.90734355E+01
  32   32   32     Bi   83  --   1.40363124E+02  7.70351295E+01 -2.99080633E+00  1.52334465E+01
  33   33   33     Bi   83  --   1.40147778E+02  7.47470219E+01 -8.60749468E-02  1.52282829E+01
  34   34   34     Bi   83  --   1.36578704E+02  7.40829903E+01 -8.08415559E-01  1.52170463E+01
  35   35   35     Bi   83  --   1.38917999E+02  7.42840127E+01  4.56810170E-01  1.52344379E+01
  36   36   36     Bi   83  --   1.51955739E+02  7.55501781E+01  7.20005683E-01  1.52599273E+01
------------------------------------------------------------------------------------------------
  Sum                            6.78581688E+03  1.08622723E+03 -3.08175707E-12  3.41000011E+02
```

The error bar is the root of the sum of the squares of the two changes in each element's mean. It covers the settings and the choice between these two functionals, and not the choice of how to divide space.

| Element | First run (e) | Lighter settings (e) | HSE06 (e) | ± |
| --- | --- | --- | --- | --- |
| Hg | +0.911 | +0.913 | +0.941 | 0.028 |
| Bi | +1.733 | +1.735 | +1.765 | 0.031 |
| Cl | -0.407 | -0.408 | -0.416 | 0.009 |

Hirshfeld's rule divides space otherwise. It shares the density at each point among the atoms in proportion to their free, neutral densities, and usually gives smaller charges. Here it was applied to the smooth valence density of the first run.

```
* Integrated atomic properties
# Integrable properties 1 to 4
# Id   cp   ncp   Name  Z   mult     Volume            Pop             Lap          electrons
  1    1    1      Cl   17  --   1.77762996E+02  1.67591142E+01 -7.61739646E-01  7.17711449E+00
  2    2    2      Cl   17  --   1.87784320E+02  1.67122133E+01 -3.99727272E-01  7.15640179E+00
  3    3    3      Cl   17  --   1.57935687E+02  1.78999715E+01 -8.12440259E-01  7.24333030E+00
  4    4    4      Cl   17  --   1.81650098E+02  1.71640987E+01 -7.47887914E-01  7.17986537E+00
  5    5    5      Cl   17  --   1.73940896E+02  1.75506381E+01 -8.13873168E-01  7.16270325E+00
  6    6    6      Cl   17  --   1.83116949E+02  1.66308937E+01 -1.17063763E-01  7.00325977E+00
  7    7    7      Cl   17  --   2.02440709E+02  1.73221757E+01 -2.86835831E-02  7.01196076E+00
  8    8    8      Cl   17  --   1.89360005E+02  1.71182579E+01 -5.97217722E-01  7.19260210E+00
  9    9    9      Cl   17  --   1.81351264E+02  1.71696384E+01 -2.44520868E-01  7.17528306E+00
  10   10   10     Cl   17  --   1.55387059E+02  1.66930196E+01 -4.62042964E-01  7.14927173E+00
  11   11   11     Cl   17  --   1.70687579E+02  1.67474414E+01 -5.34389623E-01  7.17504401E+00
  12   12   12     Cl   17  --   1.89124955E+02  1.66617410E+01 -2.99818533E-01  7.17309066E+00
  13   13   13     Cl   17  --   1.96960553E+02  1.66715701E+01 -1.12274419E-02  6.99447726E+00
  14   14   14     Cl   17  --   1.78117800E+02  1.67612241E+01 -1.19300687E-01  7.01636697E+00
  15   15   15     Cl   17  --   1.89942062E+02  1.68456770E+01 -5.11040182E-01  7.14957616E+00
  16   16   16     Cl   17  --   1.85090738E+02  1.76394233E+01 -6.13168732E-01  7.19224813E+00
  17   17   17     Cl   17  --   1.55848973E+02  1.70939443E+01 -6.24145668E-01  7.11632349E+00
  18   18   18     Cl   17  --   1.78131575E+02  2.03150820E+01 -6.33902683E-01  7.22081906E+00
  19   19   19     Cl   17  --   1.77742050E+02  1.69532524E+01 -7.75997559E-01  7.17978642E+00
  20   20   20     Cl   17  --   1.86754603E+02  1.68186804E+01 -2.25861517E-02  7.01290488E+00
  21   21   21     Cl   17  --   1.83053765E+02  1.66705528E+01 -9.52352075E-02  7.01312128E+00
  22   22   22     Cl   17  --   1.77913513E+02  1.70544676E+01 -7.85964977E-01  7.21520514E+00
  23   23   23     Cl   17  --   1.92183687E+02  1.67602915E+01 -7.68925698E-01  7.16245785E+00
  24   24   24     Cl   17  --   1.64918277E+02  2.08061113E+01 -8.28316750E-01  7.23309968E+00
  25   25   25     Cl   17  --   1.86348205E+02  1.68276977E+01 -8.59212811E-01  7.16519972E+00
  26   26   26     Cl   17  --   1.81467281E+02  1.69229872E+01 -8.03862558E-01  7.20227003E+00
  27   27   27     Cl   17  --   1.69275027E+02  1.70807723E+01 -4.32918927E-01  7.09416177E+00
  28   28   28     Cl   17  --   2.02988992E+02  1.72658709E+01 -5.48635720E-01  7.17071626E+00
  29   29   29     Hg   80  --   1.86484692E+02  7.58339179E+01  5.97128232E-01  1.95898544E+01
  30   30   30     Hg   80  --   1.82749980E+02  7.65696844E+01  7.17089867E-01  1.95867734E+01
  31   31   31     Hg   80  --   1.92724084E+02  7.30082210E+01  5.87391856E-01  1.95825637E+01
  32   32   32     Bi   83  --   2.31046511E+02  7.57527622E+01  2.46597461E+00  1.64579455E+01
  33   33   33     Bi   83  --   2.29166366E+02  7.75262136E+01  2.49268039E+00  1.64576708E+01
  34   34   34     Bi   83  --   2.26951996E+02  7.56239709E+01  2.53619010E+00  1.64616592E+01
  35   35   35     Bi   83  --   2.31099178E+02  7.78911644E+01  2.47680895E+00  1.64649294E+01
  36   36   36     Bi   83  --   2.48314458E+02  7.88979657E+01  2.38058307E+00  1.64599409E+01
------------------------------------------------------------------------------------------------
  Sum                            6.78581688E+03  1.09402071E+03  3.93467481E-10  3.40999999E+02
```

critic2 took 15.3 s, reading the grids included, with 16 threads (AMD EPYC).

| Element | Valence | Mean N | Hirshfeld charge (e) | Bader charge (e) |
| --- | --- | --- | --- | --- |
| Hg | 20 | 19.586 | +0.414 | +0.911 |
| Bi | 17 | 16.460 | +0.540 | +1.733 |
| Cl | 7 | 7.141 | -0.141 | -0.407 |

The nominal charges are oxidation states that were assumed with the composition, and not calculated, so they need not be this structure's. Against them the mean Bader charges are Hg +0.91 for +1 (91%), Bi +1.73 for +5 (35%) and Cl -0.41 for -1 (41%).

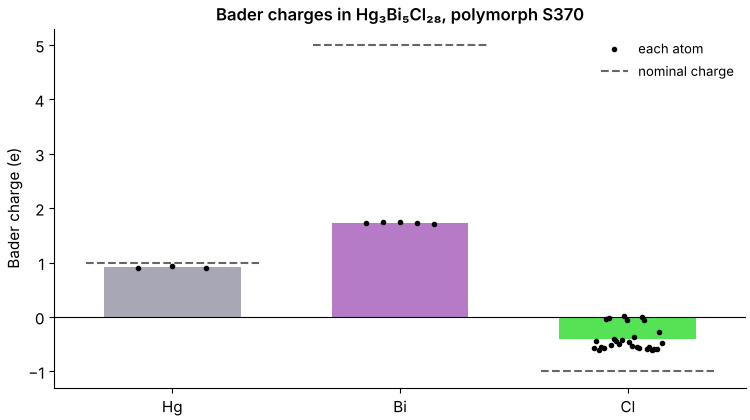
The Bader charge of each atom (dots) and each element's mean (bars), with the assumed nominal charges (dashed).

Neighbours are pairs with no third atom in the sphere that they span, and within 1.2 times either atom's nearest distance, with each distance scaled by the two covalent radii. A contact with under a fifth of the density of the densest one between the same elements is left out, as is one whose line dips twice. Along each pair's straight line the density of all electrons was interpolated, and its least value found. That lies close to the bond critical point of an unbent bond. It is low where closed shells touch, and higher where electrons are shared. Its place divides the distance into two radii.

| Pair | Distance (Å) | In the cell | Least density (e/Å³) | First radius (Å) | Second radius (Å) |
| --- | --- | --- | --- | --- | --- |
| Cl6–Cl7 | 2.008 | 1 | 1.087 | 1.00 | 1.00 |
| Cl13–Cl14 | 2.018 | 1 | 1.064 | 1.01 | 1.01 |
| Cl20–Cl21 | 2.024 | 1 | 1.053 | 1.01 | 1.01 |
| Cl17–Cl27 | 2.607 | 1 | 0.314 | 1.30 | 1.30 |
| Hg3–Cl9 | 2.312 | 1 | 0.702 | 1.16 | 1.16 |
| Hg3–Cl10 | 2.347 | 1 | 0.646 | 1.17 | 1.17 |
| Hg1–Cl2 | 2.349 | 1 | 0.645 | 1.17 | 1.17 |
| Hg1–Cl12 | 2.360 | 1 | 0.632 | 1.18 | 1.18 |
| Hg2–Cl11 | 2.462 | 1 | 0.509 | 1.23 | 1.23 |
| Hg2–Cl15 | 2.464 | 1 | 0.506 | 1.23 | 1.23 |
| Hg2–Cl18 | 2.784 | 1 | 0.263 | 1.39 | 1.39 |
| Hg2–Cl12 | 2.828 | 1 | 0.239 | 1.41 | 1.41 |
| Hg2–Cl8 | 2.833 | 1 | 0.238 | 1.42 | 1.42 |
| Bi5–Cl28 | 2.460 | 1 | 0.563 | 1.21 | 1.25 |
| Bi4–Cl16 | 2.505 | 1 | 0.513 | 1.23 | 1.28 |
| Bi1–Cl4 | 2.547 | 1 | 0.475 | 1.25 | 1.30 |
| Bi2–Cl8 | 2.556 | 1 | 0.468 | 1.25 | 1.30 |
| Bi2–Cl1 | 2.589 | 1 | 0.435 | 1.27 | 1.32 |
| Bi1–Cl26 | 2.598 | 1 | 0.429 | 1.27 | 1.32 |
| Bi5–Cl24 | 2.599 | 1 | 0.422 | 1.27 | 1.33 |
| Bi3–Cl18 | 2.609 | 1 | 0.422 | 1.28 | 1.33 |
| Bi3–Cl19 | 2.633 | 1 | 0.399 | 1.29 | 1.34 |
| Bi4–Cl25 | 2.663 | 1 | 0.376 | 1.30 | 1.36 |
| Bi4–Cl23 | 2.698 | 1 | 0.350 | 1.32 | 1.38 |
| Bi2–Cl5 | 2.699 | 1 | 0.348 | 1.32 | 1.38 |
| Bi1–Cl23 | 2.716 | 1 | 0.341 | 1.33 | 1.39 |
| Bi5–Cl3 | 2.725 | 1 | 0.329 | 1.34 | 1.39 |
| Bi3–Cl15 | 2.737 | 1 | 0.327 | 1.34 | 1.40 |
| Bi5–Cl22 | 2.740 | 1 | 0.323 | 1.34 | 1.40 |
| Bi1–Cl5 | 2.778 | 1 | 0.300 | 1.36 | 1.42 |
| Bi3–Cl22 | 2.779 | 1 | 0.303 | 1.36 | 1.42 |
| Bi4–Cl19 | 2.806 | 1 | 0.285 | 1.37 | 1.43 |
| Bi3–Cl25 | 2.824 | 1 | 0.276 | 1.38 | 1.44 |
| Bi5–Cl1 | 2.889 | 1 | 0.240 | 1.42 | 1.47 |
| Bi2–Cl11 | 2.900 | 1 | 0.238 | 1.42 | 1.48 |
| Bi4–Cl27 | 2.901 | 1 | 0.236 | 1.42 | 1.48 |
| Bi1–Cl2 | 2.949 | 1 | 0.219 | 1.47 | 1.47 |
| Bi3–Cl17 | 2.954 | 1 | 0.209 | 1.48 | 1.48 |
| Bi2–Cl4 | 2.965 | 1 | 0.210 | 1.48 | 1.48 |
| Bi2–Cl10 | 2.994 | 1 | 0.192 | 1.50 | 1.50 |
| Bi4–Cl26 | 3.012 | 1 | 0.193 | 1.51 | 1.51 |
| Bi1–Cl17 | 3.060 | 1 | 0.168 | 1.53 | 1.53 |
| Bi2–Cl3 | 3.263 | 1 | 0.116 | 1.63 | 1.63 |

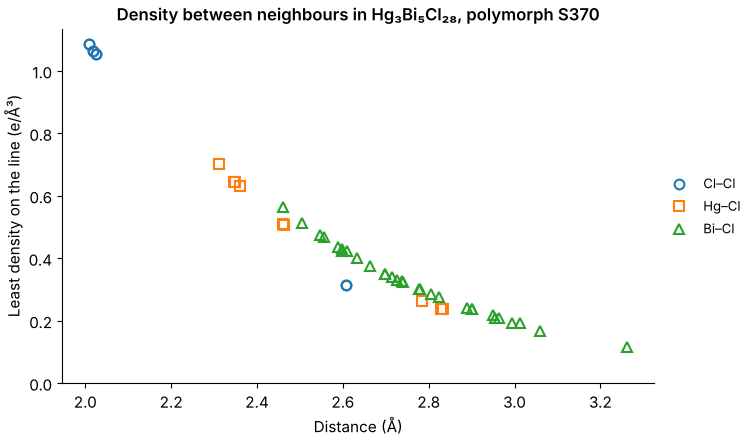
The least electron density on the straight line between each pair of neighbours, against their distance.

This is the density in e/Å³ along the densest contact of each pair of elements, against the share of the way from the first atom to the second.

| Share | Cl–Cl, 2.01 Å | Hg–Cl, 2.31 Å | Bi–Cl, 2.46 Å |
| --- | --- | --- | --- |
| 0.15 | 14.9 | 42.1 | 33.5 |
| 0.20 | 3.85 | 16.5 | 15.1 |
| 0.25 | 2.01 | 8.23 | 6.7 |
| 0.30 | 1.65 | 3.96 | 2.92 |
| 0.35 | 1.43 | 1.98 | 1.41 |
| 0.40 | 1.24 | 1.13 | 0.821 |
| 0.45 | 1.13 | 0.794 | 0.607 |
| 0.50 | 1.09 | 0.702 | 0.564 |
| 0.55 | 1.12 | 0.754 | 0.626 |
| 0.60 | 1.24 | 0.913 | 0.781 |
| 0.65 | 1.42 | 1.17 | 1.03 |
| 0.70 | 1.63 | 1.5 | 1.38 |
| 0.75 | 2 | 1.84 | 1.76 |
| 0.80 | 3.84 | 2.51 | 2.26 |
| 0.85 | 14.9 | 7.62 | 5.69 |

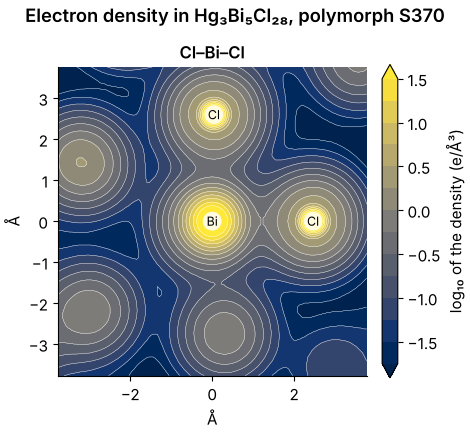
The density of all electrons in a plane through Cl–Bi–Cl, with contours a quarter of a decade apart. Atoms within 0.35 Å of a plane are labelled.

The electron localisation function, ELF, is near 1 where electrons pair, 0.5 in a uniform gas, and near 0 between closed shells. It was found from the smooth valence orbitals, as the mean of the two spins', on a grid of 64×64×64 points, so it is only qualitative near a nucleus, and means nothing inside the cores. These are its values along the same lines.

| Share | Cl–Cl | Hg–Cl | Bi–Cl |
| --- | --- | --- | --- |
| 0.25 | 0.53 | 0.55 | 0.18 |
| 0.30 | 0.65 | 0.46 | 0.27 |
| 0.35 | 0.72 | 0.35 | 0.36 |
| 0.40 | 0.75 | 0.26 | 0.35 |
| 0.45 | 0.75 | 0.24 | 0.32 |
| 0.50 | 0.75 | 0.35 | 0.41 |
| 0.55 | 0.75 | 0.56 | 0.60 |
| 0.60 | 0.74 | 0.73 | 0.74 |
| 0.65 | 0.71 | 0.80 | 0.80 |
| 0.70 | 0.64 | 0.80 | 0.81 |
| 0.75 | 0.51 | 0.74 | 0.77 |

| Pair | Mean ELF where the density is least |
| --- | --- |
| Cl–Cl | 0.65 |
| Hg–Cl | 0.26 |
| Bi–Cl | 0.26 |

Its maxima above 0.6 that lie over 0.45 Å from every nucleus mark bonding pairs, lone pairs, or the closed outer shell of an anion or a cation. One this close to a heavy atom can lie inside its core. In a void with almost no density the function is unreliable. Those over 0.5 Å beyond the nearest atom's covalent radius aren't listed. This is the highest beside each site.

| Nearest site | ELF | Fractional position | Distance (Å) | Next nearest | Its distance (Å) |
| --- | --- | --- | --- | --- | --- |
| Cl6 | 0.94 | 0.000 0.109 0.000 | 0.81 | Cl7 | 2.32 |
| Cl13 | 0.94 | 0.703 0.406 0.375 | 0.81 | Cl14 | 2.35 |
| Cl7 | 0.94 | 0.750 0.172 0.219 | 0.77 | Cl6 | 2.29 |
| Cl20 | 0.93 | 0.203 0.719 0.688 | 0.81 | Cl21 | 2.35 |
| Cl21 | 0.93 | 0.391 0.547 0.578 | 0.75 | Cl20 | 2.32 |
| Cl14 | 0.93 | 0.516 0.266 0.547 | 0.75 | Cl13 | 2.30 |
| Cl2 | 0.92 | 0.625 0.469 0.953 | 0.78 | Hg1 | 2.68 |
| Cl9 | 0.91 | 0.391 0.641 0.266 | 0.75 | Hg3 | 2.59 |
| Cl12 | 0.91 | 0.766 0.938 0.953 | 0.76 | Hg1 | 2.74 |
| Cl27 | 0.91 | 0.234 0.047 0.750 | 0.78 | Cl17 | 2.77 |
| Cl15 | 0.91 | 0.531 0.297 0.750 | 0.79 | Hg2 | 2.69 |
| Cl11 | 0.91 | 0.453 0.797 0.797 | 0.79 | Hg2 | 2.79 |
| Cl19 | 0.91 | 0.453 0.281 0.188 | 0.77 | Bi3 | 2.94 |
| Cl23 | 0.91 | 0.953 0.156 0.750 | 0.80 | Cl6 | 2.94 |
| Cl5 | 0.91 | 0.984 0.766 0.656 | 0.77 | Cl16 | 2.95 |
| Cl10 | 0.91 | 0.484 0.016 0.453 | 0.75 | Cl27 | 2.66 |
| Cl17 | 0.91 | 0.266 0.344 0.719 | 0.81 | Cl27 | 2.73 |
| Cl4 | 0.91 | 0.812 0.484 0.531 | 0.78 | Bi1 | 2.82 |
| Cl25 | 0.91 | 0.000 0.234 0.328 | 0.79 | Bi4 | 2.94 |
| Cl26 | 0.91 | 0.203 0.531 0.484 | 0.79 | Bi1 | 2.94 |
| Cl28 | 0.91 | 0.125 0.875 0.953 | 0.75 | Bi5 | 2.81 |
| Cl8 | 0.91 | 0.750 0.094 0.500 | 0.77 | Bi2 | 2.90 |
| Cl16 | 0.91 | 0.156 0.938 0.547 | 0.79 | Bi4 | 2.79 |
| Cl1 | 0.91 | 0.062 0.812 0.359 | 0.79 | Bi2 | 2.84 |
| Cl18 | 0.91 | 0.219 0.016 0.047 | 0.79 | Bi3 | 2.90 |
| Cl24 | 0.90 | 0.938 0.453 0.062 | 0.82 | Bi5 | 2.94 |
| Cl22 | 0.90 | 0.344 0.531 0.094 | 0.76 | Cl9 | 2.71 |
| Cl3 | 0.89 | 0.750 0.750 0.219 | 0.77 | Cl12 | 2.79 |
| Hg3 | 0.60 | 0.453 0.797 0.328 | 0.48 | Cl9 | 2.02 |

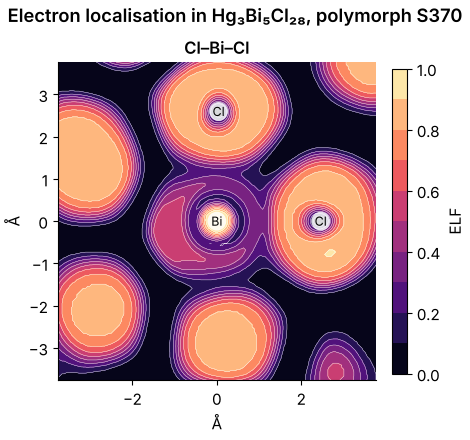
The electron localisation function of the valence electrons in a plane through Cl–Bi–Cl. Atoms within 0.35 Å of a plane are labelled, and values inside their cores mean nothing. Any specks or ragged edges where the density is low are numerical noise.

VASP averages an electron's electrostatic energy in the smooth density over a small sphere round each nucleus. Between atoms of one element, a lower energy tends to bind the core electrons more tightly. It isn't a core level, which also feels exchange and correlation, and the true shape of the atom's own shells inside its sphere. So calculated core levels can split by more or less. These are VASP's values in eV, with the atoms in order of atomic number.

```
 average (electrostatic) potential at core
       1-151.5365       2-151.9265       3-151.4412       4-151.7800       5-151.9783
       6-152.7266       7-152.5730       8-151.5268       9-151.7682      10-152.2276
      11-151.8694      12-151.8815      13-152.8351      14-152.7800      15-152.0371
      16-151.4794      17-152.2267      18-151.2991      19-151.8011      20-152.5700
      21-152.8299      22-151.3184      23-151.8545      24-151.4404      25-151.9047
      26-151.6452      27-152.2045      28-151.3969      29 -98.9647      30 -98.7149
      31 -99.0345      32 -65.9647      33 -65.8823      34 -65.8269      35 -65.8640
      36 -65.5875
```

| Site | Energy at the core (eV) | Below the element's mean (eV) | Madelung potential of the Bader charges (V) | Of the nominal charges (V) |
| --- | --- | --- | --- | --- |
| Hg1 | -98.965 | +0.06 | -6.88 | -11.83 |
| Hg2 | -98.715 | -0.19 | -7.52 | -13.39 |
| Hg3 | -99.034 | +0.13 | -7.14 | -14.86 |
| Bi1 | -65.965 | +0.14 | -11.06 | -26.31 |
| Bi2 | -65.882 | +0.06 | -11.45 | -29.16 |
| Bi3 | -65.827 | 0.00 | -11.40 | -27.84 |
| Bi4 | -65.864 | +0.04 | -11.33 | -27.70 |
| Bi5 | -65.588 | -0.24 | -11.60 | -26.36 |
| Cl1 | -151.536 | -0.42 | +5.16 | +15.90 |
| Cl2 | -151.927 | -0.03 | +3.97 | +7.48 |
| Cl3 | -151.441 | -0.52 | +6.18 | +11.15 |
| Cl4 | -151.780 | -0.18 | +6.00 | +16.86 |
| Cl5 | -151.978 | +0.02 | +6.16 | +16.43 |
| Cl6 | -152.727 | +0.77 | -0.73 | +1.07 |
| Cl7 | -152.573 | +0.61 | -1.66 | -3.24 |
| Cl8 | -151.527 | -0.43 | +4.12 | +8.13 |
| Cl9 | -151.768 | -0.19 | +2.99 | +2.87 |
| Cl10 | -152.228 | +0.27 | +4.49 | +4.92 |
| Cl11 | -151.869 | -0.09 | +4.85 | +6.81 |
| Cl12 | -151.881 | -0.08 | +3.54 | +2.31 |
| Cl13 | -152.835 | +0.88 | -1.69 | -4.53 |
| Cl14 | -152.780 | +0.82 | -0.42 | -2.88 |
| Cl15 | -152.037 | +0.08 | +4.11 | +7.21 |
| Cl16 | -151.479 | -0.48 | +4.23 | +10.51 |
| Cl17 | -152.227 | +0.27 | +4.24 | +10.98 |
| Cl18 | -151.299 | -0.66 | +4.77 | +9.08 |
| Cl19 | -151.801 | -0.16 | +5.96 | +13.98 |
| Cl20 | -152.570 | +0.61 | -1.42 | -1.09 |
| Cl21 | -152.830 | +0.87 | -0.29 | -2.89 |
| Cl22 | -151.318 | -0.64 | +5.64 | +15.21 |
| Cl23 | -151.855 | -0.10 | +5.22 | +14.92 |
| Cl24 | -151.440 | -0.52 | +6.65 | +16.66 |
| Cl25 | -151.905 | -0.05 | +6.54 | +20.57 |
| Cl26 | -151.645 | -0.31 | +6.76 | +19.51 |
| Cl27 | -152.204 | +0.25 | +2.08 | +4.22 |
| Cl28 | -151.397 | -0.56 | +3.23 | +8.11 |

The Madelung potentials are Ewald sums over point charges at the other nuclei. A higher one binds electrons more tightly, but it leaves out the atom's own charge and the shapes of its neighbours, so it need not follow small shifts. Their energy, E = ½ Σ qV, is -2.43 eV per atom with the Bader charges and -13.29 with the nominal ones.
